# The electronic structure of Cs2KZn6H12Au3N6O30, state by state (part 1 of 2)

The nominal charges in Cs2KZn6H12Au3N6O30 are Cs +1, K +1, Zn +2, H +1, Au +1, N +5 and O -2. A search with a learned interatomic potential found its low states, of which a few were chosen to stand for the rest. The states were relaxed in DFT (VASP 6.6.1, r²SCAN+rVV10, PAW, a cutoff of 600 eV, no spin-orbit coupling and no U), keeping their symmetry. They were picked by the potential's energies, as the lowest states of the close polymorphs and of some unlike ones, with samples of the orderings, so some low states are left out. The relaxations used a coarser k-mesh than the final energies and bands. A structure is given by its space group, its conventional cell in Å and degrees, and one atom of each site, with its Wyckoff position and fractional coordinates. Wave vectors and meshes refer to the primitive cell that was calculated, which isn't always the one printed. An atom's neighbours are those within 1.2 times the distance of its nearest, with each distance scaled by the two atoms' covalent radii, and any within the sum of those radii.

F1-1, one ordering of polymorph F1, has 60 atoms in the cell that was calculated.
Its relaxation, from the learned potential's structure, with the volume in Å³/atom, the pressure in GPa, the largest force in eV/Å and the energy in meV/atom above the last step's:
12.910 +0.22 0.328 +1.17
12.653 +0.66 0.327 +0.86
12.625 -0.05 0.140 +0.31
12.697 -0.48 0.185 +0.34
12.698 -0.22 0.144 +0.21
12.652 +0.14 0.175 +0.23
12.653 -0.10 0.078 +0.05
12.658 -0.13 0.085 +0.09
12.667 -0.13 0.042 0.00
12.659 -0.15 0.035 0.00
Relaxed:
P1; a 8.502, b 8.554, c 11.578, α 97.3, β 97.1, γ 112.2
Cs 0.183 0.139 0.532
Cs 0.496 0.880 0.580
K 0.781 0.437 0.383
Zn 0.529 0.666 0.199
Zn 0.615 0.845 0.967
Zn 0.240 0.742 0.064
Zn 0.772 0.553 0.047
Zn 0.334 0.499 0.904
Zn 0.746 0.209 0.867
H 0.584 0.301 0.699
H 0.199 0.175 0.821
H 0.925 0.137 0.207
H 0.334 0.018 0.204
H 0.801 0.948 0.820
H 0.977 0.690 0.907
H 0.823 0.719 0.246
H 0.464 0.242 0.799
H 0.626 0.583 0.849
H 0.304 0.775 0.839
H 0.794 0.277 0.078
H 0.553 0.952 0.151
Au 0.970 0.927 0.057
Au 0.332 0.134 0.007
Au 0.133 0.344 0.104
N 0.629 0.542 0.610
N 0.381 0.507 0.375
N 0.011 0.347 0.735
N 0.053 0.855 0.746
N 0.785 0.060 0.375
N 0.156 0.788 0.322
O 0.930 0.136 0.122
O 0.310 0.257 0.868
O 0.706 0.971 0.847
O 0.365 0.992 0.128
O 0.731 0.611 0.204
O 0.993 0.701 0.994
O 0.958 0.711 0.764
O 0.896 0.251 0.653
O 0.275 0.935 0.340
O 0.800 0.924 0.390
O 0.632 0.394 0.589
O 0.425 0.397 0.325
O 0.912 0.181 0.349
O 0.083 0.734 0.404
O 0.694 0.647 0.547
O 0.303 0.485 0.459
O 0.164 0.425 0.723
O 0.000 0.975 0.752
O 0.979 0.369 0.841
O 0.418 0.652 0.340
O 0.652 0.083 0.387
O 0.199 0.882 0.723
O 0.559 0.578 0.692
O 0.109 0.694 0.220
O 0.351 0.744 0.909
O 0.731 0.314 0.019
O 0.605 0.598 0.930
O 0.556 0.225 0.759
O 0.615 0.878 0.135
O 0.319 0.554 0.074
Cs has 10 or 12 O at 3.02–3.57 Å (uncounted ones from 3.63); K has 7 O at 2.78–2.90 Å; Zn has 4 or 5 O at 1.91–2.26 Å; H has 1 O at 0.97–1.00 Å; Au has 2 O at 1.99–2.07 Å; N has 3 O at 1.23–1.29 Å.
By those neighbours, the Cs polyhedra share corners, edges and faces with one another and form sheets; no two K share an anion; the Zn polyhedra share corners and edges with one another and form sheets; the H polyhedra share corners with one another and form isolated groups; the Au polyhedra share corners with one another and form isolated groups; no two N share an anion. All the bonds between cations and anions together form a three-dimensional network.

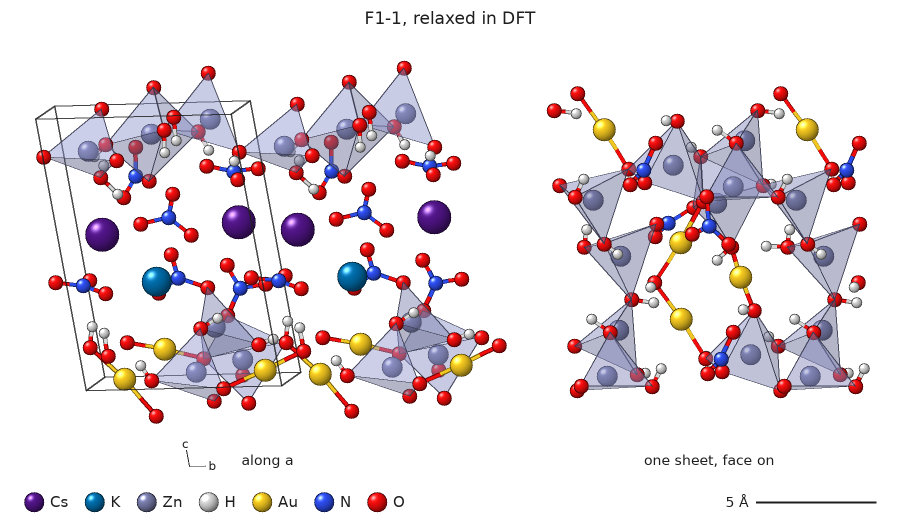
F1-1, relaxed in DFT, seen along a (left) and as one sheet, face on (right), with its conventional cell outlined. Polyhedra are drawn round Zn, and the bonds of Cs and K are left out.

Volume 12.66 Å³/atom. Energy 0.0 meV/atom above DFT's lowest, where the learned potential had 0.0 above its own lowest of these.
On the final k-mesh, 3×3×2, the largest force is 0.038 eV/Å.
The gap is 2.46 eV, and the smallest direct one 2.48 eV.
The valence top lies at k = (0.000, 0.000, 0.500) in the calculated cell's axes, and is 62% Au d, 21% O p and 13% Au s. Its inverse masses along x, y and z are 0.41, 0.08 and 0.01 per electron mass.
The conduction bottom lies at k = (-0.333, 0.333, 0.000) in the calculated cell's axes, and is 48% O p and 41% N p. Its inverse masses along x, y and z are 0.03, 0.11 and 0.04 per electron mass.
The relaxation and the bands in r²SCAN+rVV10 took 7195 s on 16 CPU cores (AMD EPYC).
In our DFT code, on that code's own k-mesh, r²SCAN without rVV10 gives a gap of 2.44 eV and the hybrid with 36.5% exact exchange 5.39 eV. That share is 1/ε∞, with ε∞ = 2.74 from r²SCAN's linear response for this state. Adding the shift gives 5.41 eV.
The bands nearest the valence top, in eV from it:
Γ: -1.18 -1.12 -1.02 -0.88 -0.85 -0.73 -0.49 0.00 2.50 2.58 2.98 3.14 3.18 3.19 3.38 4.29
X: -1.19 -1.10 -1.03 -0.86 -0.85 -0.65 -0.41 -0.11 2.49 2.81 3.02 3.13 3.15 3.25 3.57 3.63
Y: -1.18 -1.11 -1.02 -0.87 -0.85 -0.73 -0.50 0.00 2.49 2.59 2.98 3.14 3.17 3.20 3.50 4.21
Z: -1.17 -1.08 -1.02 -0.86 -0.84 -0.68 -0.52 -0.02 2.46 2.79 3.10 3.15 3.21 3.23 3.64 3.85
R_2: -1.18 -1.07 -1.03 -0.88 -0.79 -0.72 -0.47 -0.13 2.46 2.83 3.06 3.12 3.19 3.31 3.75 3.87
T_2: -1.18 -1.08 -1.02 -0.86 -0.84 -0.67 -0.52 -0.02 2.46 2.79 3.10 3.12 3.21 3.24 3.67 3.90
U_2: -1.17 -1.07 -1.03 -0.88 -0.79 -0.72 -0.47 -0.13 2.46 2.83 3.07 3.12 3.19 3.33 3.71 3.84
V_2: -1.18 -1.10 -1.03 -0.86 -0.85 -0.65 -0.41 -0.11 2.48 2.81 3.01 3.14 3.15 3.26 3.57 3.65
0.2 of the way from Γ to X: -1.18 -1.11 -1.02 -0.88 -0.84 -0.72 -0.49 -0.01 2.49 2.61 2.98 3.14 3.18 3.19 3.38 4.20
0.4 of the way from Γ to X: -1.18 -1.11 -1.02 -0.88 -0.84 -0.69 -0.48 -0.03 2.49 2.66 2.99 3.13 3.17 3.21 3.41 4.05
0.6 of the way from Γ to X: -1.19 -1.10 -1.03 -0.87 -0.84 -0.67 -0.46 -0.06 2.49 2.73 3.00 3.13 3.16 3.23 3.45 3.88
0.8 of the way from Γ to X: -1.19 -1.10 -1.03 -0.86 -0.84 -0.66 -0.43 -0.09 2.49 2.79 3.02 3.13 3.16 3.25 3.51 3.73
0.2 of the way from Y to Γ: -1.18 -1.11 -1.02 -0.87 -0.85 -0.73 -0.50 0.00 2.49 2.59 2.98 3.14 3.17 3.19 3.49 4.23
0.4 of the way from Y to Γ: -1.18 -1.11 -1.02 -0.87 -0.85 -0.73 -0.50 0.00 2.49 2.59 2.98 3.14 3.17 3.19 3.45 4.27
0.6 of the way from Y to Γ: -1.18 -1.12 -1.02 -0.87 -0.85 -0.73 -0.50 0.00 2.49 2.59 2.98 3.14 3.18 3.19 3.41 4.28
0.8 of the way from Y to Γ: -1.18 -1.12 -1.02 -0.88 -0.85 -0.73 -0.49 0.00 2.50 2.58 2.98 3.14 3.18 3.19 3.39 4.29
0.2 of the way from Γ to Z: -1.18 -1.11 -1.02 -0.88 -0.85 -0.72 -0.50 0.00 2.49 2.62 2.99 3.14 3.18 3.20 3.38 4.25
0.4 of the way from Γ to Z: -1.18 -1.11 -1.02 -0.88 -0.84 -0.70 -0.50 -0.01 2.47 2.69 3.03 3.13 3.17 3.21 3.41 4.16
0.6 of the way from Γ to Z: -1.18 -1.10 -1.02 -0.87 -0.84 -0.69 -0.51 -0.01 2.46 2.75 3.09 3.12 3.18 3.22 3.46 4.07
0.8 of the way from Γ to Z: -1.17 -1.09 -1.02 -0.86 -0.84 -0.68 -0.51 -0.02 2.46 2.78 3.11 3.15 3.19 3.23 3.55 3.95
0.2 of the way from R_2 to Γ: -1.18 -1.07 -1.03 -0.88 -0.79 -0.72 -0.47 -0.11 2.46 2.81 3.06 3.12 3.19 3.28 3.65 3.98
0.4 of the way from R_2 to Γ: -1.18 -1.07 -1.03 -0.88 -0.81 -0.73 -0.48 -0.08 2.46 2.77 3.03 3.12 3.18 3.24 3.55 4.13
0.6 of the way from R_2 to Γ: -1.18 -1.08 -1.03 -0.88 -0.83 -0.73 -0.49 -0.04 2.47 2.70 3.00 3.13 3.18 3.21 3.46 4.24
0.8 of the way from R_2 to Γ: -1.18 -1.11 -1.02 -0.88 -0.84 -0.73 -0.49 -0.01 2.48 2.62 2.98 3.14 3.18 3.20 3.40 4.28
0.2 of the way from Γ to T_2: -1.18 -1.11 -1.02 -0.88 -0.85 -0.72 -0.50 0.00 2.49 2.61 2.99 3.14 3.18 3.20 3.38 4.25
0.4 of the way from Γ to T_2: -1.18 -1.11 -1.02 -0.88 -0.85 -0.70 -0.50 -0.01 2.48 2.68 3.02 3.12 3.19 3.21 3.41 4.17
0.6 of the way from Γ to T_2: -1.18 -1.09 -1.02 -0.87 -0.84 -0.69 -0.51 -0.01 2.47 2.74 3.06 3.11 3.20 3.23 3.48 4.08
0.8 of the way from Γ to T_2: -1.18 -1.08 -1.02 -0.86 -0.84 -0.68 -0.51 -0.02 2.46 2.78 3.10 3.11 3.21 3.24 3.58 3.98
0.2 of the way from U_2 to Γ: -1.17 -1.07 -1.03 -0.88 -0.79 -0.72 -0.47 -0.12 2.46 2.81 3.07 3.12 3.18 3.30 3.59 3.98
0.4 of the way from U_2 to Γ: -1.17 -1.07 -1.03 -0.88 -0.81 -0.73 -0.48 -0.08 2.46 2.77 3.05 3.12 3.18 3.25 3.48 4.13
0.6 of the way from U_2 to Γ: -1.18 -1.09 -1.03 -0.88 -0.83 -0.73 -0.49 -0.04 2.46 2.71 3.02 3.13 3.18 3.21 3.42 4.24
0.8 of the way from U_2 to Γ: -1.18 -1.11 -1.02 -0.88 -0.84 -0.73 -0.49 -0.01 2.48 2.63 2.99 3.14 3.18 3.20 3.39 4.28
0.2 of the way from Γ to V_2: -1.18 -1.11 -1.02 -0.88 -0.84 -0.72 -0.49 -0.01 2.49 2.61 2.99 3.14 3.18 3.19 3.38 4.20
0.4 of the way from Γ to V_2: -1.18 -1.11 -1.02 -0.88 -0.84 -0.69 -0.48 -0.03 2.49 2.67 3.00 3.13 3.18 3.20 3.41 4.05
0.6 of the way from Γ to V_2: -1.18 -1.10 -1.03 -0.87 -0.84 -0.67 -0.46 -0.06 2.48 2.73 3.01 3.14 3.17 3.22 3.45 3.89
0.8 of the way from Γ to V_2: -1.18 -1.10 -1.03 -0.86 -0.85 -0.66 -0.43 -0.09 2.48 2.79 3.02 3.14 3.15 3.25 3.51 3.74
The density of states per eV and atom, smeared by 0.1 eV, against the energy in eV from the valence top. An orbital's share counts only what lies in the atoms' spheres. Energies with no states are left out. Columns: total, H s, N p, O p, Zn d, Cs p, Au d.
-8.0: 0.21 0.01 0.04 0.10 0.01 0.00 0.00
-7.8: 0.32 0.03 0.03 0.15 0.03 0.00 0.01
-7.6: 0.40 0.05 0.01 0.18 0.05 0.01 0.01
-7.4: 0.40 0.05 0.01 0.17 0.04 0.04 0.01
-7.2: 0.60 0.05 0.01 0.20 0.06 0.15 0.01
-7.0: 0.54 0.03 0.01 0.13 0.06 0.22 0.01
-6.8: 0.47 0.01 0.01 0.09 0.06 0.22 0.01
-6.6: 0.40 0.01 0.00 0.09 0.08 0.13 0.02
-6.4: 0.43 0.00 0.00 0.12 0.21 0.01 0.02
-6.2: 0.46 0.00 0.00 0.13 0.24 0.00 0.01
-6.0: 0.42 0.00 0.00 0.10 0.25 0.00 0.01
-5.8: 0.58 0.00 0.00 0.12 0.36 0.00 0.01
-5.6: 0.51 0.00 0.00 0.09 0.33 0.00 0.01
-5.4: 0.58 0.00 0.00 0.08 0.44 0.00 0.01
-5.2: 0.80 0.00 0.00 0.08 0.64 0.00 0.01
-5.0: 0.67 0.01 0.00 0.08 0.51 0.00 0.02
-4.8: 0.40 0.00 0.00 0.06 0.27 0.00 0.01
-4.6: 0.32 0.01 0.00 0.07 0.18 0.00 0.01
-4.4: 0.33 0.01 0.00 0.09 0.15 0.00 0.02
-4.2: 0.30 0.00 0.00 0.11 0.11 0.00 0.02
-4.0: 0.31 0.00 0.00 0.12 0.08 0.00 0.02
-3.8: 0.35 0.00 0.00 0.16 0.07 0.00 0.02
-3.6: 0.40 0.00 0.00 0.20 0.06 0.00 0.03
-3.4: 0.50 0.00 0.00 0.27 0.06 0.00 0.04
-3.2: 0.70 0.00 0.00 0.41 0.06 0.00 0.05
-3.0: 0.98 0.00 0.00 0.58 0.07 0.01 0.08
-2.8: 1.04 0.00 0.00 0.63 0.06 0.01 0.08
-2.6: 0.98 0.00 0.00 0.58 0.06 0.01 0.11
-2.4: 0.93 0.00 0.00 0.53 0.06 0.00 0.14
-2.2: 0.60 0.00 0.00 0.29 0.05 0.00 0.14
-2.0: 0.50 0.00 0.00 0.21 0.06 0.00 0.15
-1.8: 0.53 0.00 0.00 0.19 0.05 0.00 0.20
-1.6: 0.47 0.00 0.00 0.15 0.04 0.00 0.21
-1.4: 0.48 0.00 0.00 0.22 0.03 0.00 0.16
-1.2: 0.58 0.00 0.00 0.36 0.02 0.00 0.09
-1.0: 0.35 0.00 0.00 0.18 0.01 0.00 0.10
-0.8: 0.32 0.00 0.00 0.15 0.01 0.00 0.09
-0.6: 0.16 0.00 0.00 0.05 0.01 0.00 0.07
-0.4: 0.10 0.00 0.00 0.02 0.00 0.00 0.05
-0.2: 0.06 0.00 0.00 0.01 0.00 0.00 0.03
0.0: 0.11 0.00 0.00 0.02 0.00 0.00 0.05
0.2: 0.01 0.00 0.00 0.00 0.00 0.00 0.00
2.4: 0.10 0.00 0.03 0.04 0.00 0.00 0.00
2.6: 0.10 0.00 0.03 0.03 0.00 0.00 0.00
2.8: 0.12 0.00 0.04 0.04 0.00 0.00 0.00
3.0: 0.22 0.00 0.07 0.08 0.00 0.00 0.01
3.2: 0.39 0.00 0.12 0.15 0.00 0.00 0.01
3.4: 0.12 0.00 0.03 0.04 0.00 0.00 0.00
3.6: 0.09 0.00 0.01 0.03 0.00 0.00 0.01
3.8: 0.08 0.00 0.00 0.02 0.00 0.00 0.01
4.0: 0.07 0.00 0.00 0.02 0.00 0.00 0.01
4.2: 0.08 0.00 0.00 0.01 0.00 0.00 0.01
4.4: 0.10 0.00 0.00 0.02 0.00 0.00 0.01
4.6: 0.13 0.00 0.00 0.02 0.00 0.00 0.01
4.8: 0.09 0.00 0.00 0.01 0.00 0.00 0.00
5.0: 0.09 0.00 0.00 0.01 0.00 0.00 0.00
5.2: 0.07 0.00 0.00 0.01 0.00 0.00 0.00
5.4: 0.10 0.00 0.00 0.02 0.00 0.00 0.00
5.6: 0.17 0.00 0.00 0.03 0.00 0.00 0.01
5.8: 0.15 0.00 0.00 0.02 0.00 0.00 0.00
6.0: 0.14 0.00 0.00 0.02 0.00 0.00 0.00
6.2: 0.15 0.00 0.00 0.02 0.00 0.00 0.00
6.4: 0.22 0.00 0.00 0.03 0.00 0.00 0.01
6.6: 0.26 0.00 0.00 0.03 0.00 0.00 0.00
6.8: 0.29 0.00 0.00 0.03 0.00 0.00 0.00
7.0: 0.26 0.00 0.00 0.03 0.00 0.00 0.00
7.2: 0.32 0.00 0.00 0.04 0.00 0.00 0.00
7.4: 0.32 0.00 0.00 0.04 0.00 0.00 0.00
7.6: 0.36 0.00 0.00 0.04 0.00 0.00 0.00
7.8: 0.33 0.00 0.00 0.04 0.00 0.00 0.00
8.0: 0.29 0.00 0.00 0.03 0.00 0.00 0.00
8.2: 0.30 0.00 0.00 0.03 0.00 0.00 0.00
8.4: 0.30 0.00 0.00 0.04 0.00 0.00 0.00
8.6: 0.33 0.00 0.00 0.04 0.00 0.00 0.00
8.8: 0.37 0.00 0.00 0.05 0.00 0.00 0.00
9.0: 0.37 0.00 0.00 0.05 0.00 0.00 0.00
9.2: 0.38 0.00 0.00 0.06 0.00 0.00 0.00
9.4: 0.38 0.00 0.00 0.06 0.00 0.00 0.00
9.6: 0.37 0.00 0.00 0.05 0.00 0.00 0.00
9.8: 0.39 0.01 0.00 0.05 0.00 0.00 0.00
10.0: 0.39 0.01 0.01 0.06 0.00 0.00 0.00
10.2: 0.41 0.01 0.01 0.06 0.00 0.00 0.00
10.4: 0.36 0.01 0.01 0.05 0.00 0.00 0.00
10.6: 0.37 0.01 0.01 0.05 0.00 0.00 0.00
10.8: 0.36 0.01 0.01 0.05 0.00 0.00 0.00
11.0: 0.39 0.01 0.01 0.05 0.01 0.00 0.00
11.2: 0.38 0.01 0.01 0.05 0.00 0.00 0.00
11.4: 0.37 0.01 0.01 0.05 0.00 0.00 0.00
11.6: 0.36 0.01 0.01 0.05 0.00 0.00 0.00
11.8: 0.35 0.01 0.01 0.04 0.00 0.00 0.00
12.0: 0.36 0.01 0.01 0.04 0.00 0.00 0.00
12.2: 0.36 0.01 0.02 0.04 0.00 0.00 0.00
12.4: 0.41 0.01 0.02 0.05 0.00 0.00 0.00
12.6: 0.42 0.01 0.02 0.05 0.00 0.00 0.00
12.8: 0.43 0.01 0.02 0.05 0.00 0.00 0.00
13.0: 0.43 0.01 0.03 0.05 0.00 0.00 0.00
13.2: 0.44 0.01 0.03 0.05 0.00 0.00 0.00
13.4: 0.46 0.01 0.04 0.06 0.00 0.00 0.00
13.6: 0.45 0.01 0.04 0.06 0.00 0.00 0.00
13.8: 0.48 0.01 0.04 0.06 0.00 0.00 0.00
14.0: 0.48 0.01 0.04 0.06 0.00 0.00 0.00

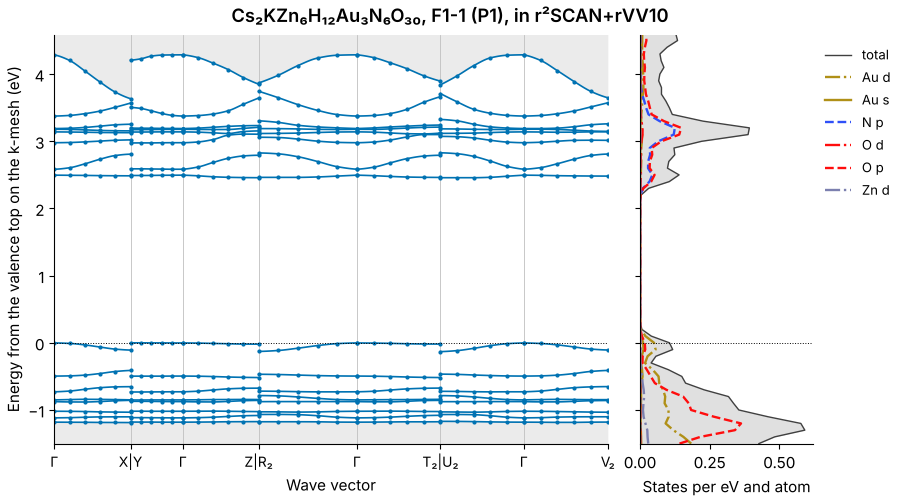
Bands and density of states of F1-1, in its cell of 60 atoms. The gap is 2.46 eV and indirect. The valence top lies at k = (0.00, 0.00, 0.50) in the calculated cell's axes with most weight on Au d, and the conduction bottom at k = (-0.33, 0.33, 0.00) in the calculated cell's axes with most on O p. Dots are calculated levels and lines join them in order of energy; only 16 bands round the valence top were kept, and any others lie in the grey areas.

F1-2, an ordering of polymorph F1, has 60 atoms in the cell that was calculated.
Its relaxation, from the learned potential's structure, with the volume in Å³/atom, the pressure in GPa, the largest force in eV/Å and the energy in meV/atom above the last step's:
12.820 +0.20 0.336 +1.44
12.565 +0.69 0.343 +1.04
12.502 -0.07 0.177 +0.24
12.498 -0.33 0.212 +0.28
12.501 -0.16 0.174 +0.04
12.483 -0.12 0.097 +0.03
12.467 -0.14 0.168 0.00
12.457 -0.11 0.139 -0.02
12.465 -0.15 0.078 -0.03
12.455 -0.09 0.080 -0.05
12.456 -0.11 0.070 -0.06
12.449 -0.12 0.131 -0.07
12.447 -0.10 0.116 -0.08
12.447 -0.09 0.117 -0.10
12.200 +0.42 0.104 +0.35
12.458 -0.14 0.054 -0.10
12.449 -0.11 0.045 -0.13
12.436 -0.07 0.136 -0.12
12.444 -0.05 0.044 -0.14
12.467 -0.21 0.187 -0.14
12.449 -0.16 0.234 -0.17
12.452 -0.40 1.157 0.00
The relaxation didn't finish. Its last structure:
P1; a 8.293, b 8.619, c 11.566, α 99.2, β 95.5, γ 111.8
Cs 0.859 0.443 0.388
Cs 0.508 0.876 0.581
K 0.199 0.155 0.539
Zn 0.513 0.645 0.196
Zn 0.612 0.842 0.964
Zn 0.258 0.767 0.074
Zn 0.774 0.558 0.041
Zn 0.322 0.499 0.903
Zn 0.739 0.204 0.861
H 0.570 0.284 0.691
H 0.186 0.177 0.816
H 0.919 0.141 0.216
H 0.342 0.053 0.204
H 0.802 0.948 0.816
H 0.992 0.706 0.915
H 0.823 0.718 0.245
H 0.453 0.237 0.796
H 0.620 0.577 0.846
H 0.296 0.771 0.838
H 0.769 0.276 0.073
H 0.580 0.958 0.168
Au 0.964 0.940 0.062
Au 0.325 0.145 0.004
Au 0.109 0.350 0.106
N 0.607 0.518 0.606
N 0.370 0.488 0.369
N 0.006 0.340 0.723
N 0.047 0.862 0.742
N 0.811 0.019 0.384
N 0.193 0.854 0.340
O 0.907 0.144 0.130
O 0.298 0.259 0.864
O 0.706 0.970 0.847
O 0.372 0.019 0.127
O 0.732 0.611 0.201
O 0.001 0.717 0.002
O 0.946 0.730 0.771
O 0.890 0.244 0.641
O 0.301 0.003 0.348
O 0.815 0.897 0.427
O 0.601 0.367 0.578
O 0.420 0.386 0.313
O 0.952 0.118 0.353
O 0.140 0.807 0.431
O 0.681 0.624 0.548
O 0.286 0.458 0.452
O 0.162 0.417 0.710
O 0.998 0.983 0.735
O 0.972 0.364 0.830
O 0.405 0.636 0.342
O 0.675 0.049 0.371
O 0.196 0.876 0.721
O 0.536 0.555 0.691
O 0.134 0.750 0.240
O 0.344 0.741 0.907
O 0.719 0.317 0.011
O 0.601 0.597 0.928
O 0.546 0.216 0.754
O 0.591 0.855 0.130
O 0.299 0.554 0.074
Cs has 10 or 12 O at 3.01–3.65 Å; K has 9 O at 2.71–3.21 Å; Zn has 4 or 5 O at 1.90–2.34 Å; H has 1 O at 0.97–1.00 Å; Au has 2 O at 1.99–2.08 Å; N has 3 O at 1.23–1.30 Å.
By those neighbours, the Cs polyhedra share corners and edges with one another and form sheets; no two K share an anion; the Zn polyhedra share corners and edges with one another and form sheets; the H polyhedra share corners with one another and form isolated groups; the Au polyhedra share corners with one another and form isolated groups; no two N share an anion. All the bonds between cations and anions together form a three-dimensional network.

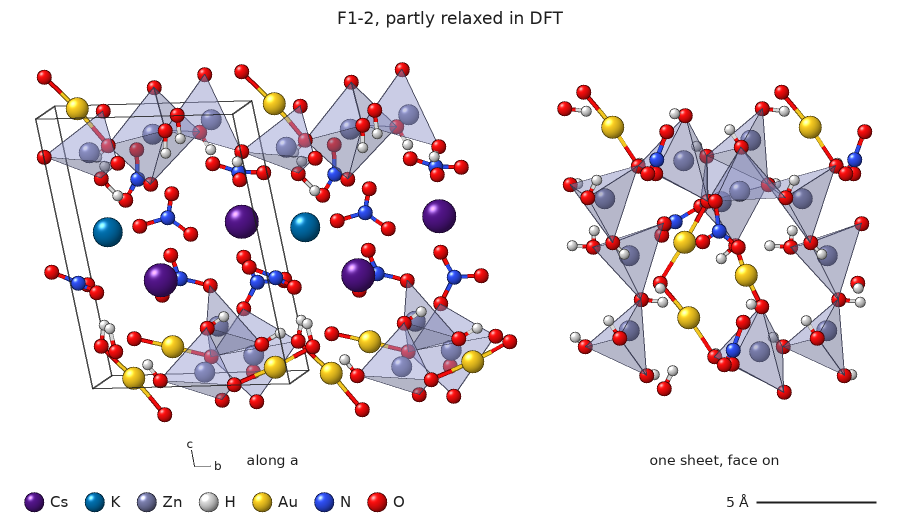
F1-2, partly relaxed in DFT, seen along a (left) and as one sheet, face on (right), with its conventional cell outlined. Polyhedra are drawn round Zn, and the bonds of Cs and K are left out.

Volume 12.45 Å³/atom. Energy +1.4 meV/atom above DFT's lowest, where the learned potential had +2.1 above its own lowest of these.
On the final k-mesh, 3×3×2, the largest force is 0.228 eV/Å.
The gap is 2.37 eV, and the smallest direct one 2.39 eV.
The valence top lies at k = (0.000, 0.000, 0.500) in the calculated cell's axes, and is 61% Au d, 22% O p and 13% Au s. Its inverse masses along x, y and z are 0.41, 0.12 and 0.01 per electron mass.
The conduction bottom lies at k = (-0.333, 0.333, 0.000) in the calculated cell's axes, and is 49% O p and 42% N p. Its inverse masses along x, y and z are 0.01, 0.07 and 0.04 per electron mass.
The relaxation and the bands in r²SCAN+rVV10 took 16909 s on 16 CPU cores (AMD EPYC).
In our DFT code, on that code's own k-mesh, r²SCAN without rVV10 gives a gap of 2.34 eV and the hybrid with 36.5% exact exchange 5.30 eV. That share is 1/ε∞, with ε∞ = 2.74 from r²SCAN's linear response for F1-1, since this one's own ε∞ wasn't calculated. Adding the shift gives 5.32 eV.
The density of states per eV and atom, smeared by 0.1 eV, against the energy in eV from the valence top. An orbital's share counts only what lies in the atoms' spheres. Energies with no states are left out. Columns: total, H s, N p, O p, Zn d, Cs p, Au d.
-8.0: 0.26 0.02 0.03 0.12 0.02 0.00 0.00
-7.8: 0.35 0.03 0.03 0.17 0.03 0.00 0.01
-7.6: 0.35 0.04 0.01 0.16 0.04 0.01 0.01
-7.4: 0.37 0.05 0.01 0.17 0.05 0.01 0.01
-7.2: 0.45 0.05 0.01 0.19 0.06 0.04 0.01
-7.0: 0.49 0.03 0.01 0.13 0.06 0.18 0.01
-6.8: 0.59 0.01 0.01 0.08 0.05 0.34 0.01
-6.6: 0.50 0.00 0.01 0.10 0.10 0.18 0.02
-6.4: 0.51 0.00 0.00 0.14 0.24 0.02 0.02
-6.2: 0.40 0.00 0.00 0.11 0.20 0.00 0.02
-6.0: 0.50 0.00 0.00 0.11 0.30 0.00 0.01
-5.8: 0.55 0.00 0.00 0.11 0.35 0.00 0.01
-5.6: 0.48 0.00 0.00 0.08 0.32 0.01 0.01
-5.4: 0.67 0.00 0.00 0.08 0.51 0.00 0.01
-5.2: 0.78 0.00 0.00 0.08 0.62 0.00 0.01
-5.0: 0.59 0.00 0.00 0.07 0.43 0.00 0.02
-4.8: 0.40 0.00 0.00 0.07 0.26 0.00 0.02
-4.6: 0.31 0.01 0.00 0.07 0.17 0.00 0.01
-4.4: 0.33 0.01 0.00 0.10 0.14 0.00 0.01
-4.2: 0.30 0.00 0.00 0.11 0.10 0.00 0.02
-4.0: 0.34 0.00 0.00 0.14 0.09 0.00 0.02
-3.8: 0.36 0.00 0.00 0.17 0.07 0.00 0.03
-3.6: 0.42 0.00 0.00 0.21 0.06 0.00 0.03
-3.4: 0.52 0.00 0.00 0.28 0.06 0.00 0.04
-3.2: 0.74 0.00 0.00 0.43 0.06 0.00 0.06
-3.0: 0.98 0.00 0.00 0.58 0.06 0.01 0.08
-2.8: 0.95 0.00 0.00 0.57 0.06 0.01 0.08
-2.6: 1.02 0.00 0.00 0.61 0.05 0.01 0.12
-2.4: 0.91 0.00 0.00 0.53 0.05 0.00 0.14
-2.2: 0.53 0.00 0.00 0.24 0.05 0.00 0.14
-2.0: 0.59 0.00 0.00 0.24 0.06 0.00 0.18
-1.8: 0.52 0.00 0.00 0.17 0.05 0.00 0.21
-1.6: 0.47 0.00 0.00 0.15 0.03 0.00 0.20
-1.4: 0.46 0.00 0.00 0.22 0.02 0.00 0.13
-1.2: 0.49 0.00 0.00 0.32 0.01 0.00 0.06
-1.0: 0.42 0.00 0.00 0.22 0.01 0.00 0.11
-0.8: 0.33 0.00 0.00 0.14 0.02 0.00 0.12
-0.6: 0.12 0.00 0.00 0.04 0.01 0.00 0.05
-0.4: 0.07 0.00 0.00 0.02 0.00 0.00 0.03
-0.2: 0.06 0.00 0.00 0.01 0.00 0.00 0.03
0.0: 0.10 0.00 0.00 0.02 0.00 0.00 0.05
0.2: 0.01 0.00 0.00 0.00 0.00 0.00 0.00
2.2: 0.03 0.00 0.01 0.01 0.00 0.00 0.00
2.4: 0.13 0.00 0.04 0.05 0.00 0.00 0.00
2.6: 0.05 0.00 0.01 0.02 0.00 0.00 0.00
2.8: 0.13 0.00 0.04 0.04 0.00 0.00 0.01
3.0: 0.29 0.00 0.09 0.10 0.00 0.00 0.01
3.2: 0.33 0.00 0.11 0.13 0.00 0.00 0.01
3.4: 0.15 0.00 0.04 0.06 0.00 0.00 0.01
3.6: 0.05 0.00 0.01 0.02 0.00 0.00 0.01
3.8: 0.06 0.00 0.00 0.01 0.00 0.00 0.01
4.0: 0.10 0.00 0.00 0.02 0.00 0.00 0.01
4.2: 0.05 0.00 0.00 0.01 0.00 0.00 0.01
4.4: 0.12 0.00 0.00 0.02 0.00 0.00 0.01
4.6: 0.11 0.00 0.00 0.02 0.00 0.00 0.01
4.8: 0.09 0.00 0.00 0.02 0.00 0.00 0.01
5.0: 0.09 0.00 0.00 0.01 0.00 0.00 0.00
5.2: 0.08 0.00 0.00 0.01 0.00 0.00 0.00
5.4: 0.13 0.00 0.00 0.02 0.00 0.00 0.01
5.6: 0.15 0.00 0.00 0.02 0.00 0.00 0.00
5.8: 0.14 0.00 0.00 0.02 0.00 0.00 0.00
6.0: 0.17 0.00 0.00 0.02 0.00 0.00 0.00
6.2: 0.18 0.00 0.00 0.02 0.00 0.00 0.00
6.4: 0.22 0.00 0.00 0.03 0.00 0.00 0.00
6.6: 0.22 0.00 0.00 0.03 0.00 0.00 0.00
6.8: 0.21 0.00 0.00 0.03 0.00 0.00 0.00
7.0: 0.24 0.00 0.00 0.03 0.00 0.00 0.00
7.2: 0.28 0.00 0.00 0.04 0.00 0.00 0.00
7.4: 0.31 0.00 0.00 0.04 0.00 0.00 0.00
7.6: 0.31 0.00 0.00 0.03 0.00 0.00 0.00
7.8: 0.33 0.00 0.00 0.03 0.00 0.00 0.00
8.0: 0.33 0.00 0.00 0.04 0.00 0.00 0.00
8.2: 0.35 0.00 0.00 0.04 0.00 0.00 0.00
8.4: 0.33 0.00 0.00 0.04 0.00 0.00 0.00
8.6: 0.41 0.00 0.00 0.06 0.00 0.00 0.00
8.8: 0.33 0.00 0.00 0.05 0.00 0.00 0.00
9.0: 0.39 0.00 0.00 0.06 0.00 0.00 0.00
9.2: 0.42 0.00 0.00 0.06 0.00 0.00 0.00
9.4: 0.41 0.00 0.00 0.06 0.00 0.00 0.00
9.6: 0.41 0.01 0.00 0.06 0.00 0.00 0.00
9.8: 0.38 0.01 0.00 0.05 0.00 0.00 0.00
10.0: 0.36 0.01 0.00 0.05 0.00 0.00 0.00
10.2: 0.37 0.01 0.01 0.05 0.00 0.00 0.00
10.4: 0.39 0.01 0.01 0.05 0.00 0.00 0.00
10.6: 0.41 0.01 0.01 0.06 0.01 0.00 0.00
10.8: 0.31 0.01 0.01 0.04 0.00 0.00 0.00
11.0: 0.31 0.01 0.01 0.04 0.00 0.00 0.00

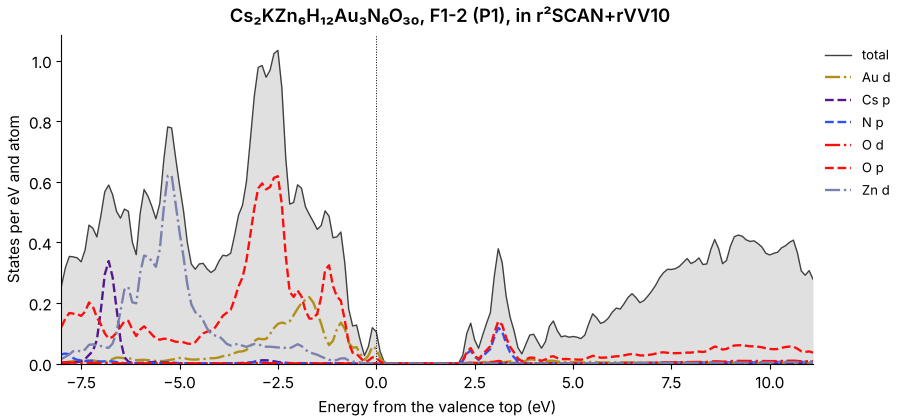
Density of states of F1-2, smeared by 0.1 eV. The gap on the k-mesh is 2.37 eV. The valence top has most weight on Au d, and the conduction bottom on O p. No bands along a path were calculated for this cell of 60 atoms.

F1-SQS, a special quasirandom structure of polymorph F1, has 60 atoms in the cell that was calculated.
Relaxed:
P1; a 8.505, b 8.595, c 11.736, α 94.0, β 93.0, γ 113.1
Cs 0.307 0.145 0.538
Cs 0.001 0.025 0.111
K 0.038 0.410 0.229
Zn 0.443 0.620 0.164
Zn 0.576 0.795 0.945
Zn 0.178 0.679 0.015
Zn 0.737 0.500 0.023
Zn 0.305 0.441 0.913
Zn 0.786 0.199 0.882
H 0.654 0.324 0.723
H 0.229 0.146 0.810
H 0.627 0.124 0.228
H 0.315 0.938 0.164
H 0.804 0.928 0.814
H 0.942 0.689 0.902
H 0.722 0.665 0.189
H 0.508 0.239 0.807
H 0.604 0.552 0.840
H 0.306 0.727 0.810
H 0.743 0.225 0.096
H 0.649 0.931 0.145
Au 0.718 0.447 0.316
Au 0.720 0.893 0.502
Au 0.350 0.074 0.979
N 0.672 0.593 0.616
N 0.366 0.523 0.380
N 0.045 0.326 0.732
N 0.090 0.846 0.736
N 0.852 0.227 0.438
N 0.128 0.818 0.312
O 0.728 0.126 0.194
O 0.329 0.225 0.859
O 0.760 0.967 0.879
O 0.344 0.905 0.089
O 0.649 0.543 0.177
O 0.954 0.678 0.983
O 0.987 0.701 0.753
O 0.912 0.259 0.670
O 0.242 0.964 0.299
O 0.977 0.192 0.424
O 0.661 0.445 0.613
O 0.338 0.387 0.319
O 0.864 0.378 0.432
O 0.092 0.774 0.408
O 0.735 0.671 0.528
O 0.364 0.532 0.484
O 0.190 0.386 0.700
O 0.043 0.969 0.739
O 0.034 0.333 0.844
O 0.397 0.660 0.328
O 0.709 0.116 0.463
O 0.241 0.872 0.716
O 0.627 0.663 0.694
O 0.050 0.722 0.222
O 0.334 0.692 0.883
O 0.785 0.304 0.030
O 0.577 0.554 0.920
O 0.617 0.240 0.779
O 0.628 0.813 0.109
O 0.246 0.499 0.064
Cs has 7 or 10 O at 2.96–3.59 Å (uncounted ones from 3.66); K has 8 O at 2.64–3.06 Å; Zn has 4 or 5 O at 1.88–2.20 Å; H has 1 O at 0.96–1.05 Å; Au has 2 O at 2.00–2.06 Å; N has 3 O at 1.22–1.32 Å.
By those neighbours, the Cs polyhedra share corners with one another and form isolated groups; no two K share an anion; the Zn polyhedra share corners and edges with one another and form sheets; the H polyhedra share corners with one another and form isolated groups; no two Au share an anion; no two N share an anion. All the bonds between cations and anions together form a three-dimensional network.
Volume 13.07 Å³/atom. Energy +61.9 meV/atom above DFT's lowest, where the learned potential had +61.6 above its own lowest of these.
On the final k-mesh, 3×3×2, the largest force is 0.027 eV/Å.
The gap is 2.59 eV, and the smallest direct one 2.60 eV.
The valence top lies at k = (0.333, 0.000, 0.000) in the calculated cell's axes, and is 61% O p, 27% Au d and 5% Au s. Its inverse masses along x, y and z are 0.08, 0.32 and 0.03 per electron mass.
The conduction bottom lies at k = (0.000, 0.000, 0.500) in the calculated cell's axes, and is 42% O p, 37% N p, 6% Au d and 5% Au s. Its inverse masses along x, y and z are 0.15, 0.32 and 0.14 per electron mass.
The relaxation and the bands in r²SCAN+rVV10 took 6729 s on 16 CPU cores (AMD EPYC).
In our DFT code, on that code's own k-mesh, r²SCAN without rVV10 gives a gap of 2.58 eV and the hybrid with 36.5% exact exchange 5.82 eV. That share is 1/ε∞, with ε∞ = 2.74 from r²SCAN's linear response for F1-1. Adding the shift gives 5.82 eV.

F2-1, one ordering of polymorph F2, has 60 atoms in the cell that was calculated.
Its relaxation, from the learned potential's structure, with the volume in Å³/atom, the pressure in GPa, the largest force in eV/Å and the energy in meV/atom above the last step's:
12.712 +0.26 0.313 +1.16
12.460 +0.73 0.312 +0.90
12.452 -0.14 0.506 +0.48
12.493 -0.35 0.210 +0.24
12.511 -0.16 0.149 +0.27
12.467 +0.06 0.116 +0.13
12.455 +0.01 0.124 +0.12
12.485 -0.24 0.075 +0.07
12.461 -0.14 0.138 +0.10
12.453 +0.01 0.054 +0.03
12.459 -0.08 0.126 +0.05
12.467 -0.14 0.094 +0.01
12.471 -0.16 0.065 +0.03
12.461 -0.10 0.057 0.00
The relaxation didn't finish. Its last structure:
P1; a 8.166, b 8.167, c 12.541, α 103.5, β 90.6, γ 112.4
Cs 0.073 0.920 0.509
Cs 0.605 0.144 0.450
K 0.322 0.607 0.684
Zn 0.863 0.427 0.822
Zn 0.655 0.073 0.967
Zn 0.538 0.379 0.942
Zn 0.204 0.463 0.973
Zn 0.871 0.564 0.101
Zn 0.533 0.808 0.140
H 0.051 0.927 0.158
H 0.742 0.836 0.814
H 0.358 0.958 0.852
H 0.730 0.134 0.167
H 0.288 0.247 0.057
H 0.059 0.276 0.791
H 0.259 0.824 0.213
H 0.061 0.390 0.139
H 0.580 0.312 0.130
H 0.502 0.682 0.943
H 0.802 0.693 0.936
H 0.602 0.126 0.781
Au 0.287 0.651 0.343
Au 0.023 0.050 0.930
Au 0.227 0.851 0.010
N 0.063 0.361 0.433
N 0.885 0.554 0.635
N 0.752 0.704 0.287
N 0.325 0.220 0.262
N 0.687 0.928 0.653
N 0.378 0.266 0.716
O 0.763 0.879 0.895
O 0.075 0.817 0.137
O 0.702 0.023 0.108
O 0.398 0.892 0.894
O 0.090 0.405 0.823
O 0.277 0.247 0.979
O 0.223 0.218 0.185
O 0.707 0.792 0.366
O 0.310 0.115 0.738
O 0.828 0.058 0.650
O 0.217 0.505 0.456
O 0.018 0.673 0.696
O 0.689 0.781 0.667
O 0.365 0.283 0.621
O 0.021 0.283 0.508
O 0.855 0.548 0.538
O 0.852 0.625 0.295
O 0.261 0.154 0.339
O 0.696 0.693 0.187
O 0.773 0.430 0.675
O 0.539 0.943 0.644
O 0.491 0.288 0.260
O 0.973 0.318 0.345
O 0.460 0.411 0.793
O 0.646 0.325 0.066
O 0.463 0.616 0.999
O 0.044 0.448 0.084
O 0.368 0.822 0.246
O 0.667 0.209 0.851
O 0.800 0.576 0.946
Cs has 9 or 11 O at 2.99–3.43 Å; K has 9 O at 2.73–3.19 Å; Zn has 4 to 6 O at 1.91–2.24 Å; H has 1 O at 0.96–0.99 Å; Au has 2 O at 2.00–2.06 Å; N has 3 O at 1.22–1.32 Å.
By those neighbours, the Cs polyhedra share corners, edges and faces with one another and form sheets; no two K share an anion; the Zn polyhedra share corners and edges with one another and form sheets; no two H share an anion; no two Au share an anion; no two N share an anion. All the bonds between cations and anions together form a three-dimensional network.

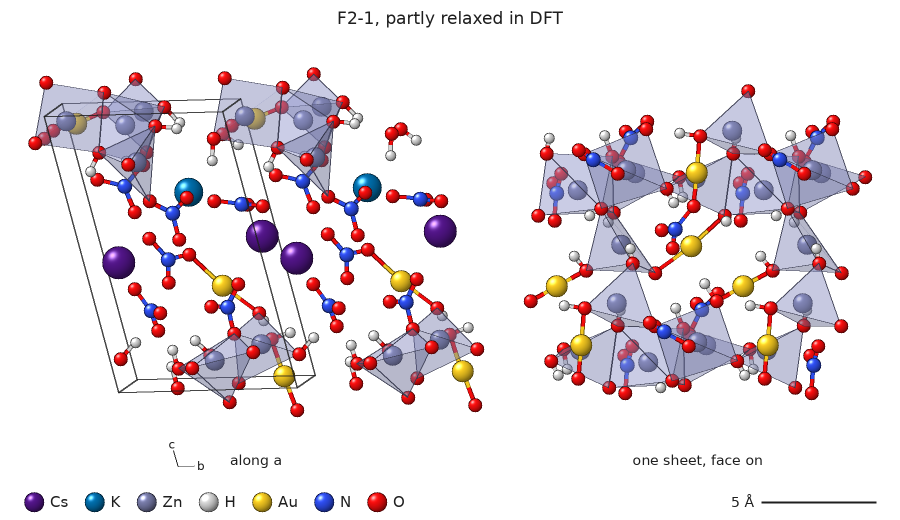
F2-1, partly relaxed in DFT, seen along a (left) and as one sheet, face on (right), with its conventional cell outlined. Polyhedra are drawn round Zn, and the bonds of Cs and K are left out.

Volume 12.46 Å³/atom. Energy +1.3 meV/atom above DFT's lowest, where the learned potential had +1.6 above its own lowest of these.
On the final k-mesh, 3×3×2, the largest force is 0.056 eV/Å.
The gap is 3.00 eV, and direct to within 0.005 eV.
The valence top lies at k = (0.000, 0.333, 0.000) in the calculated cell's axes, and is 55% Au d, 26% O p, 13% Au s and 4% Zn d. Its inverse masses along x, y and z are 0.19, 0.04 and 0.01 per electron mass.
The conduction bottom lies at k = (0.000, 0.333, 0.500) in the calculated cell's axes, and is 49% O p, 43% N p and 3% O d. Its inverse masses along x, y and z are 0.22, 0.05 and 0.03 per electron mass.
The relaxation and the bands in r²SCAN+rVV10 took 7441 s on 16 CPU cores (AMD EPYC).
In our DFT code, on that code's own k-mesh, r²SCAN without rVV10 gives a gap of 2.99 eV and the hybrid with 36.5% exact exchange 6.01 eV. That share is 1/ε∞, with ε∞ = 2.74 from r²SCAN's linear response for F1-1, since this one's own ε∞ wasn't calculated. Adding the shift gives 6.03 eV.
The density of states per eV and atom, smeared by 0.1 eV, against the energy in eV from the valence top. An orbital's share counts only what lies in the atoms' spheres. Energies with no states are left out. Columns: total, H s, N p, O s, O p, Zn d, Cs p, Au d.
-8.0: 0.36 0.00 0.08 0.05 0.16 0.00 0.01 0.00
-7.8: 0.47 0.02 0.09 0.05 0.22 0.01 0.01 0.00
-7.6: 0.32 0.03 0.04 0.03 0.15 0.01 0.00 0.00
-7.4: 0.23 0.03 0.01 0.01 0.11 0.02 0.00 0.01
-7.2: 0.09 0.01 0.00 0.00 0.04 0.01 0.00 0.00
-7.0: 0.34 0.05 0.01 0.01 0.16 0.04 0.01 0.01
-6.8: 0.44 0.06 0.00 0.01 0.19 0.06 0.04 0.01
-6.6: 0.56 0.05 0.01 0.01 0.17 0.06 0.16 0.01
-6.4: 0.65 0.03 0.01 0.01 0.12 0.05 0.32 0.01
-6.2: 0.48 0.02 0.01 0.01 0.10 0.06 0.22 0.01
-6.0: 0.43 0.01 0.00 0.00 0.13 0.17 0.02 0.02
-5.8: 0.46 0.00 0.00 0.00 0.13 0.23 0.00 0.01
-5.6: 0.41 0.00 0.00 0.00 0.10 0.22 0.00 0.02
-5.4: 0.40 0.00 0.00 0.00 0.08 0.25 0.00 0.01
-5.2: 0.54 0.00 0.00 0.00 0.11 0.35 0.00 0.01
-5.0: 0.58 0.00 0.00 0.00 0.10 0.40 0.00 0.01
-4.8: 0.68 0.01 0.00 0.00 0.09 0.50 0.00 0.01
-4.6: 0.72 0.01 0.00 0.00 0.09 0.55 0.00 0.01
-4.4: 0.71 0.01 0.00 0.01 0.11 0.50 0.00 0.02
-4.2: 0.46 0.01 0.00 0.01 0.11 0.26 0.00 0.01
-4.0: 0.28 0.01 0.00 0.00 0.09 0.12 0.00 0.02
-3.8: 0.30 0.00 0.00 0.00 0.10 0.10 0.00 0.02
-3.6: 0.42 0.00 0.00 0.01 0.16 0.11 0.00 0.04
-3.4: 0.43 0.00 0.00 0.00 0.18 0.09 0.00 0.05
-3.2: 0.38 0.00 0.00 0.00 0.18 0.07 0.00 0.04
-3.0: 0.55 0.00 0.00 0.00 0.29 0.07 0.00 0.05
-2.8: 0.71 0.00 0.00 0.00 0.42 0.06 0.01 0.05
-2.6: 0.92 0.00 0.00 0.00 0.56 0.06 0.01 0.06
-2.4: 0.97 0.00 0.00 0.00 0.59 0.05 0.01 0.08
-2.2: 0.85 0.00 0.00 0.00 0.53 0.05 0.01 0.06
-2.0: 0.78 0.00 0.00 0.00 0.45 0.06 0.00 0.09
-1.8: 0.61 0.00 0.00 0.00 0.25 0.05 0.00 0.19
-1.6: 0.65 0.00 0.00 0.00 0.19 0.04 0.00 0.31
-1.4: 0.65 0.00 0.00 0.00 0.23 0.04 0.00 0.26
-1.2: 0.62 0.00 0.00 0.00 0.28 0.05 0.00 0.19
-1.0: 0.46 0.00 0.00 0.00 0.24 0.04 0.00 0.08
-0.8: 0.36 0.00 0.00 0.00 0.19 0.03 0.00 0.07
-0.6: 0.51 0.00 0.00 0.00 0.29 0.02 0.00 0.10
-0.4: 0.44 0.00 0.00 0.00 0.21 0.03 0.00 0.11
-0.2: 0.06 0.00 0.00 0.00 0.02 0.00 0.00 0.02
0.0: 0.13 0.00 0.00 0.00 0.03 0.00 0.00 0.05
0.2: 0.01 0.00 0.00 0.00 0.00 0.00 0.00 0.00
2.8: 0.01 0.00 0.00 0.00 0.00 0.00 0.00 0.00
3.0: 0.14 0.00 0.05 0.00 0.05 0.00 0.00 0.00
3.2: 0.19 0.00 0.06 0.00 0.07 0.00 0.00 0.01
3.4: 0.32 0.00 0.10 0.00 0.12 0.00 0.00 0.01
3.6: 0.30 0.00 0.09 0.00 0.11 0.00 0.00 0.01
3.8: 0.13 0.00 0.03 0.01 0.04 0.00 0.00 0.01
4.0: 0.05 0.00 0.01 0.00 0.01 0.00 0.00 0.01
4.2: 0.03 0.00 0.00 0.00 0.01 0.00 0.00 0.00
4.4: 0.13 0.00 0.00 0.01 0.03 0.00 0.00 0.02
4.6: 0.11 0.00 0.00 0.01 0.02 0.00 0.00 0.01
4.8: 0.07 0.00 0.00 0.00 0.01 0.00 0.00 0.01
5.0: 0.08 0.00 0.00 0.00 0.01 0.00 0.00 0.01
5.2: 0.09 0.00 0.00 0.01 0.02 0.00 0.00 0.01
5.4: 0.14 0.00 0.00 0.01 0.02 0.00 0.00 0.01
5.6: 0.14 0.00 0.00 0.01 0.02 0.00 0.00 0.01
5.8: 0.08 0.00 0.00 0.00 0.01 0.00 0.00 0.00
6.0: 0.16 0.00 0.00 0.01 0.02 0.00 0.00 0.00
6.2: 0.14 0.00 0.00 0.01 0.02 0.00 0.00 0.00
6.4: 0.18 0.00 0.00 0.01 0.02 0.00 0.00 0.00
6.6: 0.18 0.00 0.00 0.01 0.02 0.00 0.00 0.00
6.8: 0.16 0.00 0.00 0.01 0.02 0.00 0.00 0.00
7.0: 0.18 0.00 0.00 0.01 0.02 0.00 0.00 0.00
7.2: 0.19 0.00 0.00 0.01 0.02 0.00 0.00 0.00
7.4: 0.26 0.00 0.00 0.01 0.03 0.00 0.00 0.00
7.6: 0.31 0.00 0.00 0.01 0.04 0.00 0.00 0.00
7.8: 0.34 0.00 0.00 0.01 0.04 0.00 0.00 0.00
8.0: 0.29 0.00 0.00 0.01 0.04 0.00 0.00 0.00
8.2: 0.32 0.00 0.00 0.01 0.04 0.00 0.00 0.00
8.4: 0.35 0.00 0.01 0.01 0.05 0.00 0.00 0.00
8.6: 0.31 0.00 0.00 0.01 0.04 0.00 0.00 0.00
8.8: 0.33 0.00 0.01 0.01 0.05 0.00 0.00 0.00
9.0: 0.34 0.00 0.00 0.01 0.05 0.00 0.00 0.00
9.2: 0.34 0.00 0.00 0.01 0.05 0.00 0.00 0.00
9.4: 0.37 0.00 0.00 0.01 0.06 0.00 0.00 0.00
9.6: 0.35 0.00 0.00 0.01 0.05 0.00 0.00 0.00
9.8: 0.36 0.00 0.00 0.01 0.05 0.00 0.00 0.00
10.0: 0.40 0.00 0.01 0.01 0.06 0.00 0.00 0.00
10.2: 0.43 0.01 0.01 0.01 0.06 0.00 0.00 0.00
10.4: 0.41 0.01 0.01 0.01 0.06 0.00 0.00 0.00
10.6: 0.35 0.00 0.00 0.01 0.05 0.00 0.00 0.00
10.8: 0.37 0.01 0.00 0.01 0.05 0.00 0.00 0.00
11.0: 0.40 0.01 0.01 0.01 0.05 0.00 0.00 0.00
11.2: 0.36 0.01 0.01 0.01 0.05 0.00 0.00 0.00
11.4: 0.34 0.01 0.01 0.01 0.04 0.00 0.00 0.00

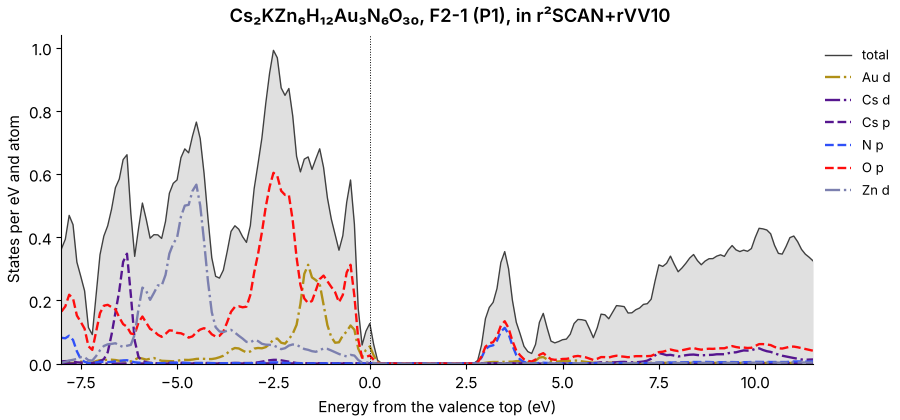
Density of states of F2-1, smeared by 0.1 eV. The gap on the k-mesh is 3.00 eV. The valence top has most weight on Au d, and the conduction bottom on O p. No bands along a path were calculated for this cell of 60 atoms.

F2-2, an ordering of polymorph F2, has 60 atoms in the cell that was calculated.
Its relaxation, from the learned potential's structure, with the volume in Å³/atom, the pressure in GPa, the largest force in eV/Å and the energy in meV/atom above the last step's:
12.602 +0.19 0.307 +1.23
12.351 +0.75 0.307 +0.96
12.363 -0.12 0.247 +0.39
12.432 -0.45 0.169 +0.34
12.407 -0.13 0.110 +0.17
12.354 +0.09 0.200 +0.25
12.382 -0.10 0.090 +0.06
12.379 -0.20 0.158 +0.15
12.389 -0.17 0.131 +0.04
12.378 -0.09 0.118 +0.02
12.382 -0.14 0.037 0.00
Relaxed:
P1; a 8.213, b 8.287, c 12.235, α 90.0, β 104.0, γ 112.4
Cs 0.100 0.937 0.497
Cs 0.385 0.647 0.342
K 0.849 0.408 0.548
Zn 0.560 0.134 0.172
Zn 0.915 0.334 0.024
Zn 0.612 0.459 0.048
Zn 0.542 0.799 0.023
Zn 0.424 0.127 0.889
Zn 0.188 0.481 0.855
H 0.064 0.950 0.829
H 0.136 0.232 0.187
H 0.032 0.630 0.137
H 0.878 0.248 0.821
H 0.744 0.706 0.926
H 0.701 0.937 0.216
H 0.151 0.730 0.763
H 0.606 0.959 0.855
H 0.682 0.407 0.858
H 0.316 0.515 0.057
H 0.298 0.203 0.059
H 0.865 0.382 0.216
Au 0.373 0.739 0.662
Au 0.939 0.966 0.061
Au 0.136 0.765 0.975
N 0.697 0.003 0.629
N 0.465 0.130 0.373
N 0.301 0.271 0.706
N 0.778 0.655 0.719
N 0.015 0.251 0.354
N 0.774 0.623 0.285
O 0.106 0.222 0.105
O 0.173 0.925 0.849
O 0.982 0.302 0.886
O 0.094 0.590 0.091
O 0.576 0.908 0.172
O 0.745 0.716 0.007
O 0.774 0.760 0.792
O 0.230 0.323 0.621
O 0.924 0.677 0.261
O 0.878 0.114 0.350
O 0.570 0.851 0.582
O 0.344 0.995 0.317
O 0.158 0.244 0.340
O 0.764 0.629 0.384
O 0.822 0.068 0.584
O 0.487 0.163 0.475
O 0.372 0.163 0.703
O 0.849 0.713 0.641
O 0.305 0.324 0.806
O 0.573 0.242 0.323
O 0.010 0.399 0.373
O 0.711 0.492 0.725
O 0.682 0.074 0.713
O 0.626 0.562 0.206
O 0.665 0.346 0.926
O 0.383 0.544 0.000
O 0.541 0.959 0.911
O 0.165 0.627 0.733
O 0.782 0.322 0.144
O 0.413 0.206 0.048
Cs has 8 or 10 O at 2.97–3.31 Å; K has 8 O at 2.77–3.03 Å; Zn has 4 to 6 O at 1.90–2.33 Å; H has 1 O at 0.97–0.99 Å; Au has 2 O at 2.01–2.06 Å; N has 3 O at 1.22–1.31 Å.
By those neighbours, the Cs polyhedra share corners with one another and form sheets; no two K share an anion; the Zn polyhedra share corners and edges with one another and form sheets; no two H share an anion; no two Au share an anion; no two N share an anion. All the bonds between cations and anions together form a three-dimensional network.

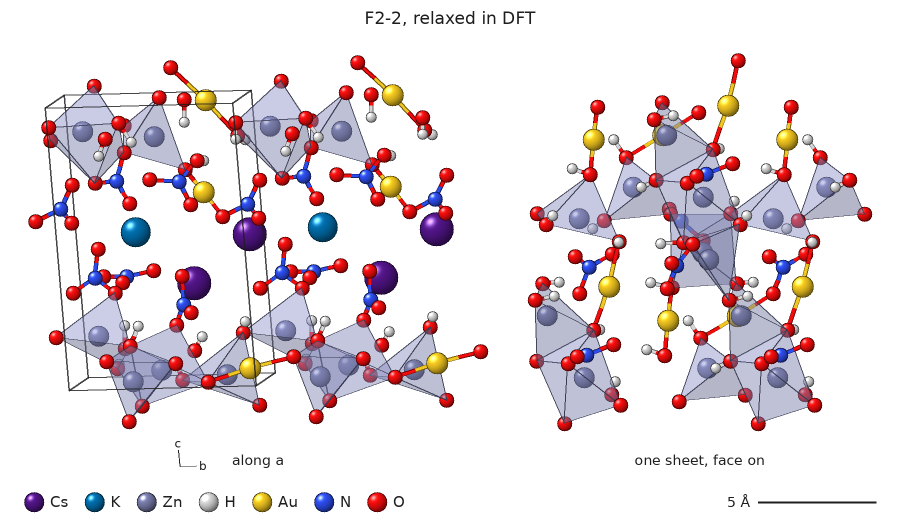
F2-2, relaxed in DFT, seen along a (left) and as one sheet, face on (right), with its conventional cell outlined. Polyhedra are drawn round Zn, and the bonds of Cs and K are left out.

Volume 12.38 Å³/atom. Energy +2.1 meV/atom above DFT's lowest, where the learned potential had +3.0 above its own lowest of these.
On the final k-mesh, 3×3×2, the largest force is 0.037 eV/Å.
The gap is 3.05 eV, and the smallest direct one 3.07 eV.
The valence top lies at k = (0.333, 0.000, 0.500) in the calculated cell's axes, and is 54% Au d, 27% O p, 13% Au s and 4% Zn d. Its inverse masses along x, y and z are 0.05, 0.25 and 0.01 per electron mass.
The conduction bottom lies at k = (0.000, 0.333, 0.000) in the calculated cell's axes, and is 47% O p, 42% N p, 3% Au d and 3% O d. Its inverse masses along x, y and z are 0.12, -0.01 and 0.12 per electron mass.
The relaxation and the bands in r²SCAN+rVV10 took 5344 s on 16 CPU cores (AMD EPYC).
In our DFT code, on that code's own k-mesh, r²SCAN without rVV10 gives a gap of 3.04 eV and the hybrid with 36.5% exact exchange 6.05 eV. That share is 1/ε∞, with ε∞ = 2.74 from r²SCAN's linear response for F1-1, since this one's own ε∞ wasn't calculated. Adding the shift gives 6.07 eV.
The density of states per eV and atom, smeared by 0.1 eV, against the energy in eV from the valence top. An orbital's share counts only what lies in the atoms' spheres. Energies with no states are left out. Columns: total, H s, N p, O s, O p, Zn d, Cs p, Au d.
-8.0: 0.41 0.01 0.09 0.05 0.19 0.00 0.01 0.00
-7.8: 0.27 0.01 0.05 0.03 0.12 0.01 0.01 0.00
-7.6: 0.15 0.02 0.01 0.01 0.07 0.01 0.00 0.00
-7.4: 0.23 0.03 0.00 0.01 0.11 0.02 0.00 0.01
-7.2: 0.12 0.02 0.00 0.00 0.06 0.01 0.00 0.00
-7.0: 0.27 0.03 0.01 0.01 0.11 0.02 0.02 0.01
-6.8: 0.55 0.05 0.01 0.01 0.16 0.05 0.18 0.01
-6.6: 0.76 0.06 0.01 0.01 0.21 0.08 0.27 0.01
-6.4: 0.55 0.04 0.01 0.01 0.15 0.06 0.20 0.01
-6.2: 0.35 0.02 0.01 0.01 0.10 0.06 0.09 0.01
-6.0: 0.29 0.01 0.00 0.00 0.09 0.12 0.01 0.01
-5.8: 0.49 0.01 0.00 0.00 0.14 0.24 0.00 0.01
-5.6: 0.41 0.00 0.00 0.00 0.11 0.21 0.00 0.02
-5.4: 0.37 0.00 0.00 0.00 0.08 0.23 0.00 0.01
-5.2: 0.46 0.00 0.00 0.00 0.09 0.30 0.00 0.01
-5.0: 0.63 0.00 0.00 0.00 0.11 0.42 0.00 0.01
-4.8: 0.67 0.00 0.00 0.00 0.10 0.48 0.00 0.01
-4.6: 0.74 0.01 0.00 0.00 0.10 0.54 0.00 0.01
-4.4: 0.76 0.01 0.00 0.01 0.12 0.53 0.00 0.02
-4.2: 0.52 0.01 0.00 0.01 0.11 0.31 0.00 0.02
-4.0: 0.31 0.01 0.00 0.00 0.09 0.14 0.00 0.02
-3.8: 0.31 0.00 0.00 0.00 0.11 0.10 0.00 0.03
-3.6: 0.42 0.00 0.00 0.01 0.17 0.11 0.00 0.04
-3.4: 0.42 0.00 0.00 0.01 0.17 0.10 0.00 0.04
-3.2: 0.39 0.00 0.00 0.00 0.19 0.07 0.00 0.03
-3.0: 0.63 0.00 0.00 0.00 0.34 0.08 0.00 0.04
-2.8: 0.80 0.00 0.00 0.00 0.47 0.07 0.01 0.05
-2.6: 0.96 0.00 0.00 0.00 0.60 0.06 0.01 0.06
-2.4: 0.99 0.00 0.00 0.00 0.62 0.05 0.01 0.07
-2.2: 0.76 0.00 0.00 0.00 0.47 0.05 0.01 0.07
-2.0: 0.66 0.00 0.00 0.00 0.33 0.06 0.00 0.13
-1.8: 0.64 0.00 0.00 0.00 0.23 0.06 0.00 0.24
-1.6: 0.65 0.00 0.00 0.00 0.20 0.04 0.00 0.29
-1.4: 0.62 0.00 0.00 0.00 0.22 0.04 0.00 0.25
-1.2: 0.59 0.00 0.00 0.00 0.28 0.05 0.00 0.16
-1.0: 0.52 0.00 0.00 0.00 0.29 0.05 0.00 0.09
-0.8: 0.48 0.00 0.00 0.00 0.27 0.03 0.00 0.09
-0.6: 0.39 0.00 0.00 0.00 0.23 0.02 0.00 0.06
-0.4: 0.36 0.00 0.00 0.00 0.16 0.03 0.00 0.10
-0.2: 0.11 0.00 0.00 0.00 0.04 0.01 0.00 0.04
0.0: 0.12 0.00 0.00 0.00 0.03 0.00 0.00 0.05
0.2: 0.01 0.00 0.00 0.00 0.00 0.00 0.00 0.00
3.0: 0.16 0.00 0.05 0.00 0.06 0.00 0.00 0.00
3.2: 0.37 0.00 0.12 0.00 0.14 0.00 0.00 0.01
3.4: 0.25 0.00 0.08 0.00 0.10 0.00 0.00 0.00
3.6: 0.19 0.00 0.05 0.00 0.07 0.00 0.00 0.01
3.8: 0.11 0.00 0.02 0.01 0.03 0.00 0.00 0.01
4.0: 0.06 0.00 0.00 0.00 0.01 0.00 0.00 0.01
4.2: 0.04 0.00 0.00 0.00 0.01 0.00 0.00 0.01
4.4: 0.15 0.00 0.00 0.01 0.03 0.00 0.00 0.02
4.6: 0.08 0.00 0.00 0.01 0.02 0.00 0.00 0.01
4.8: 0.05 0.00 0.00 0.00 0.01 0.00 0.00 0.01
5.0: 0.11 0.00 0.00 0.01 0.02 0.00 0.00 0.01
5.2: 0.11 0.00 0.00 0.01 0.02 0.00 0.00 0.01
5.4: 0.10 0.00 0.00 0.01 0.01 0.00 0.00 0.00
5.6: 0.14 0.00 0.00 0.01 0.02 0.00 0.00 0.00
5.8: 0.08 0.00 0.00 0.00 0.01 0.00 0.00 0.00
6.0: 0.16 0.00 0.00 0.01 0.02 0.00 0.00 0.00
6.2: 0.15 0.00 0.00 0.01 0.02 0.00 0.00 0.00
6.4: 0.17 0.00 0.00 0.01 0.02 0.00 0.00 0.00
6.6: 0.15 0.00 0.00 0.01 0.02 0.00 0.00 0.00
6.8: 0.17 0.00 0.00 0.01 0.02 0.00 0.00 0.00
7.0: 0.23 0.00 0.00 0.01 0.03 0.00 0.00 0.00
7.2: 0.23 0.00 0.00 0.01 0.03 0.00 0.00 0.00
7.4: 0.30 0.00 0.00 0.01 0.03 0.00 0.00 0.00
7.6: 0.34 0.00 0.00 0.01 0.04 0.00 0.00 0.00
7.8: 0.30 0.00 0.00 0.01 0.04 0.00 0.00 0.00
8.0: 0.30 0.00 0.00 0.01 0.04 0.00 0.00 0.00
8.2: 0.28 0.00 0.00 0.01 0.04 0.00 0.00 0.00
8.4: 0.31 0.00 0.00 0.01 0.04 0.00 0.00 0.00
8.6: 0.29 0.00 0.00 0.01 0.04 0.00 0.00 0.00
8.8: 0.32 0.00 0.00 0.01 0.05 0.00 0.00 0.00
9.0: 0.36 0.00 0.01 0.01 0.05 0.00 0.00 0.00
9.2: 0.38 0.00 0.00 0.01 0.05 0.00 0.00 0.00
9.4: 0.37 0.00 0.00 0.01 0.05 0.00 0.00 0.00
9.6: 0.32 0.00 0.00 0.01 0.04 0.00 0.00 0.00
9.8: 0.34 0.00 0.00 0.01 0.04 0.00 0.00 0.00
10.0: 0.37 0.00 0.01 0.01 0.05 0.00 0.00 0.00
10.2: 0.43 0.01 0.01 0.01 0.06 0.00 0.00 0.00
10.4: 0.41 0.01 0.01 0.01 0.06 0.00 0.00 0.00
10.6: 0.39 0.01 0.01 0.01 0.05 0.00 0.00 0.00
10.8: 0.38 0.01 0.01 0.01 0.05 0.00 0.00 0.00
11.0: 0.41 0.01 0.01 0.01 0.05 0.00 0.00 0.00
11.2: 0.36 0.01 0.01 0.01 0.05 0.00 0.00 0.00
11.4: 0.31 0.01 0.01 0.01 0.04 0.00 0.00 0.00

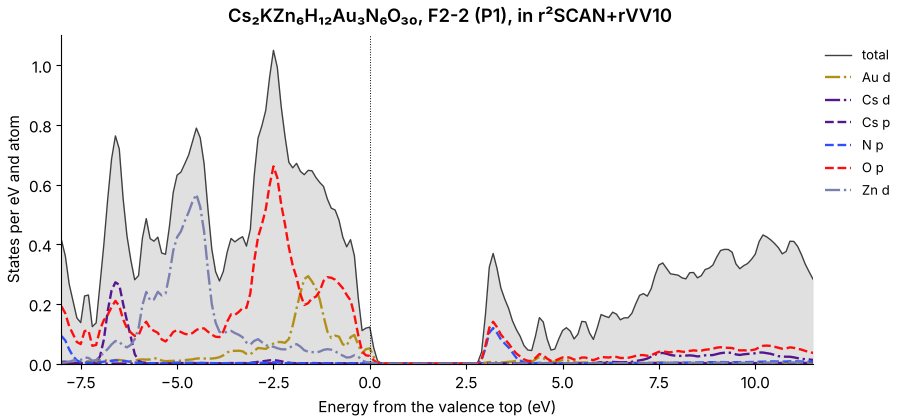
Density of states of F2-2, smeared by 0.1 eV. The gap on the k-mesh is 3.05 eV. The valence top has most weight on Au d, and the conduction bottom on O p. No bands along a path were calculated for this cell of 60 atoms.
